# Charges and bonding: SrSn3PbTe9, polymorph F1

The nominal charges in SrSn3PbTe9 are Sr +2, Sn +4, Pb +4 and Te -2.

Values are for ordering S7 (P1) alone. It stands for 100% of this polymorph's weight at 300 K, which includes any orderings that have no DFT of their own.

Bader's analysis divides space at the surfaces across which the electron density has no gradient, so that each nucleus has a basin. The basins were found in the density of all electrons, rebuilt from the projector-augmented waves, with the weights of Yu and Trinkle in critic2. The smooth valence density was then added up in them, since a grid can't resolve the cusps at the nuclei.

The cell has 42 atoms, and these vectors in Å, which fix the axes x, y and z and all fractional coordinates: a₁ = (4.4741, -0.0016, -0.0028); a₂ = (0.0156, 13.5622, 0.0339); a₃ = (0.3587, 4.4454, 22.6489). The density is that of r²SCAN+rVV10 in VASP at 600 eV, on an 8×3×2 mesh of k-points, and is tabulated on a grid of 64×200×360 points.

```
       N       E                     dE             d eps       ncg     rms          rms(c)
DAV:   1    -0.116783588995E+04   -0.11678E+04   -0.40610E+01 20325   0.345E+01    0.265E+01
DAV:   2    -0.129586567118E+04   -0.12803E+03   -0.44122E+02 20145   0.703E+01    0.381E+01
DAV:   3    -0.114089962560E+04    0.15497E+03   -0.24406E+02 22785   0.567E+01    0.220E+01
DAV:   4    -0.114632904264E+04   -0.54294E+01   -0.33625E+01 22200   0.192E+01    0.207E+01
DAV:   5    -0.114638589456E+04   -0.56852E-01   -0.21625E+00 23370   0.911E+00    0.197E+01
DAV:   6    -0.114624697044E+04    0.13892E+00   -0.37682E-01 22770   0.372E+00    0.169E+01
DAV:   7    -0.114681341925E+04   -0.56645E+00   -0.10974E+01 19830   0.158E+01    0.887E+00
DAV:   8    -0.114578203952E+04    0.10314E+01   -0.57709E+00 21390   0.760E+00    0.867E+00
DAV:   9    -0.114575114875E+04    0.30891E-01   -0.60010E-01 22350   0.271E+00    0.743E+00
DAV:  10    -0.114573894385E+04    0.12205E-01   -0.74328E-02 22665   0.126E+00    0.686E+00
DAV:  11    -0.114573033973E+04    0.86041E-02   -0.78087E-03 23385   0.546E-01    0.657E+00
DAV:  12    -0.114566949032E+04    0.60849E-01   -0.31304E-02 21090   0.163E+00    0.434E+00
DAV:  13    -0.114564115119E+04    0.28339E-01   -0.92641E-02 21990   0.233E+00    0.131E+00
DAV:  14    -0.114564674795E+04   -0.55968E-02   -0.47401E-02 20370   0.716E-01    0.116E+00
DAV:  15    -0.114564684882E+04   -0.10087E-03   -0.26338E-03 22230   0.303E-01    0.120E+00
DAV:  16    -0.114564801022E+04   -0.11614E-02   -0.15485E-03 19575   0.238E-01    0.136E+00
DAV:  17    -0.114564901080E+04   -0.10006E-02   -0.23016E-03 19485   0.247E-01    0.130E+00
DAV:  18    -0.114564634910E+04    0.26617E-02   -0.16712E-02 19560   0.117E+00    0.192E+00
DAV:  19    -0.114564609665E+04    0.25245E-03   -0.97537E-03 21840   0.622E-01    0.190E+00
DAV:  20    -0.114564568269E+04    0.41396E-03   -0.19927E-03 22785   0.278E-01    0.169E+00
DAV:  21    -0.114564572219E+04   -0.39496E-04   -0.14753E-04 17340   0.907E-02    0.160E+00
DAV:  22    -0.114564528921E+04    0.43298E-03   -0.29794E-04 18210   0.990E-02    0.124E+00
DAV:  23    -0.114564432687E+04    0.96233E-03   -0.39892E-03 19290   0.347E-01    0.451E-01
DAV:  24    -0.114564452554E+04   -0.19866E-03   -0.88004E-04 18915   0.137E-01    0.476E-01
DAV:  25    -0.114564455379E+04   -0.28254E-04   -0.27801E-05 10545   0.584E-02    0.487E-01
DAV:  26    -0.114564455055E+04    0.32370E-05   -0.79211E-06  8235   0.317E-02
   1 F= -.11456446E+04 E0= -.11456159E+04  d E =-.573578E-01
```

This is critic2's table, with the atoms in order of atomic number. Volumes are in bohr³, each of 0.14818 Å³. The last column has the valence electrons in each basin, and the columns cp, ncp and mult, which label the sites, aren't used. Nor are Pop and Lap, the sums of the whole density and its Laplacian, which the cusps spoil.

```
* Integrated atomic properties
# Integrable properties 1 to 4
# Id   cp   ncp   Name  Z   mult     Volume            Pop             Lap          electrons
  1    1    1      Sr   38  --   1.32866538E+02  3.50249685E+01 -1.42010003E-01  8.55785973E+00
  2    2    2      Sr   38  --   1.32707755E+02  3.60645781E+01  1.23240582E-01  8.55824293E+00
  3    3    3      Sr   38  --   1.31917618E+02  3.77290175E+01  9.69282930E-01  8.56001191E+00
  4    4    4      Sn   50  --   1.73405973E+02  6.13044048E+01  1.17175783E+00  1.33050898E+01
  5    5    5      Sn   50  --   1.75231010E+02  4.75353904E+01  4.33734714E-01  1.32946814E+01
  6    6    6      Sn   50  --   1.78681251E+02  4.82415415E+01  4.36968286E-01  1.33089094E+01
  7    7    7      Sn   50  --   1.73815091E+02  4.81384041E+01  1.42144521E-01  1.33076870E+01
  8    8    8      Sn   50  --   1.78088427E+02  4.72918461E+01 -7.87598153E-01  1.33093867E+01
  9    9    9      Sn   50  --   1.74148061E+02  4.78997890E+01 -1.34954737E+00  1.33099286E+01
  10   10   10     Sn   50  --   1.75438727E+02  4.77493006E+01 -1.98700466E-01  1.32962655E+01
  11   11   11     Sn   50  --   1.78053859E+02  4.76118295E+01 -6.75323277E-01  1.33111832E+01
  12   12   12     Sn   50  --   1.79227757E+02  4.76723513E+01  1.14730347E+00  1.32575048E+01
  13   13   13     Te   52  --   2.58760213E+02  5.06907948E+01  2.58435590E-01  6.62884441E+00
  14   14   14     Te   52  --   2.60197123E+02  5.07136430E+01 -7.48558323E-01  6.66174223E+00
  15   15   15     Te   52  --   2.81001688E+02  5.11466445E+01 -1.91862305E+00  6.88832171E+00
  16   16   16     Te   52  --   2.58985036E+02  5.26790713E+01  2.10206150E+00  6.66868138E+00
  17   17   17     Te   52  --   2.35740054E+02  5.25303713E+01 -5.57564265E-01  6.29118704E+00
  18   18   18     Te   52  --   2.06053339E+02  4.97849438E+01  6.41894577E-01  5.85255272E+00
  19   19   19     Te   52  --   2.63230131E+02  5.10814685E+01 -3.72311989E-01  6.65652282E+00
  20   20   20     Te   52  --   2.42180683E+02  4.98780995E+01  2.80486400E-01  6.22415889E+00
  21   21   21     Te   52  --   2.39904519E+02  5.03154107E+01 -6.75270905E-01  6.37833102E+00
  22   22   22     Te   52  --   2.59080339E+02  5.30430295E+01 -5.79513035E-01  6.62362271E+00
  23   23   23     Te   52  --   2.65970818E+02  5.11454376E+01  1.01197913E-01  6.67758716E+00
  24   24   24     Te   52  --   2.83955479E+02  5.91415475E+01  2.88828744E+00  6.90066565E+00
  25   25   25     Te   52  --   2.56229880E+02  5.22737953E+01  3.58639508E-01  6.65646991E+00
  26   26   26     Te   52  --   2.32633732E+02  5.11360443E+01 -1.34234030E+00  6.36977590E+00
  27   27   27     Te   52  --   2.02238172E+02  4.98634430E+01  1.38492144E-01  5.82023304E+00
  28   28   28     Te   52  --   2.63344847E+02  5.09287385E+01 -2.14518435E-01  6.65659195E+00
  29   29   29     Te   52  --   2.46830712E+02  5.06528190E+01  1.56825992E-01  6.27202999E+00
  30   30   30     Te   52  --   2.38911294E+02  4.99669602E+01 -1.58112333E-01  6.37826544E+00
  31   31   31     Te   52  --   2.53546085E+02  5.09005494E+01 -1.14820658E+00  6.60079980E+00
  32   32   32     Te   52  --   2.60380553E+02  5.07812538E+01  7.57226931E-01  6.65767268E+00
  33   33   33     Te   52  --   2.79137263E+02  5.07474410E+01 -6.67278162E-01  6.85720002E+00
  34   34   34     Te   52  --   2.56882595E+02  5.10893530E+01 -8.54242853E-01  6.65850207E+00
  35   35   35     Te   52  --   2.33064890E+02  5.06015954E+01  2.03017974E-01  6.36768910E+00
  36   36   36     Te   52  --   2.06013872E+02  5.04095768E+01  6.36033896E-01  5.84861534E+00
  37   37   37     Te   52  --   2.58446776E+02  5.93613543E+01  2.26292882E+00  6.66027673E+00
  38   38   38     Te   52  --   2.48745216E+02  5.07852423E+01  5.60751213E-02  6.30754889E+00
  39   39   39     Te   52  --   2.32030923E+02  5.06231788E+01 -7.90990477E-01  6.32534417E+00
  40   40   40     Pb   82  --   1.86773629E+02  8.03101668E+01 -4.29716286E-01  1.52183467E+01
  41   41   41     Pb   82  --   1.88917802E+02  7.75221822E+01 -1.42193487E-02  1.52967606E+01
  42   42   42     Pb   82  --   1.86994037E+02  8.39615926E+01 -1.64139054E+00  1.52189112E+01
------------------------------------------------------------------------------------------------
  Sum                            9.26976377E+03  2.18632917E+03  8.72968364E-12  3.66000002E+02
```

critic2 took 11.3 s, reading the grids included, with 16 threads (AMD EPYC).

The basins hold 366.000 of the cell's 366 valence electrons, and fill 1373.64 of its 1373.64 Å³. An atom's charge is the valence count that the calculation gives it, less the electrons N in its basin. Its radius is that of a sphere of the basin's volume.

| Site | Atoms | Fractional position | Valence | N | Charge (e) | Volume (Å³) | Radius (Å) |
| --- | --- | --- | --- | --- | --- | --- | --- |
| Sr1 | 1 | 0.847 0.773 0.455 | 10 | 8.558 | +1.442 | 19.69 | 1.68 |
| Sr2 | 1 | 0.848 0.104 0.455 | 10 | 8.558 | +1.442 | 19.67 | 1.67 |
| Sr3 | 1 | 0.859 0.438 0.458 | 10 | 8.560 | +1.440 | 19.55 | 1.67 |
| Sn1 | 1 | 0.797 0.240 0.050 | 14 | 13.305 | +0.695 | 25.70 | 1.83 |
| Sn2 | 1 | 0.823 0.999 0.765 | 14 | 13.295 | +0.705 | 25.97 | 1.84 |
| Sn3 | 1 | 0.298 0.120 0.907 | 14 | 13.309 | +0.691 | 26.48 | 1.85 |
| Sn4 | 1 | 0.800 0.571 0.049 | 14 | 13.308 | +0.692 | 25.76 | 1.83 |
| Sn5 | 1 | 0.303 0.452 0.910 | 14 | 13.309 | +0.691 | 26.39 | 1.85 |
| Sn6 | 1 | 0.799 0.903 0.048 | 14 | 13.310 | +0.690 | 25.81 | 1.83 |
| Sn7 | 1 | 0.821 0.670 0.767 | 14 | 13.296 | +0.704 | 26.00 | 1.84 |
| Sn8 | 1 | 0.302 0.785 0.909 | 14 | 13.311 | +0.689 | 26.38 | 1.85 |
| Sn9 | 1 | 0.195 0.025 0.192 | 14 | 13.258 | +0.742 | 26.56 | 1.85 |
| Te1 | 1 | 0.320 0.165 0.765 | 6 | 6.629 | -0.629 | 38.34 | 2.09 |
| Te2 | 1 | 0.757 0.196 0.179 | 6 | 6.662 | -0.662 | 38.56 | 2.10 |
| Te3 | 1 | 0.351 0.594 0.494 | 6 | 6.888 | -0.888 | 41.64 | 2.15 |
| Te4 | 1 | 0.809 0.290 0.905 | 6 | 6.669 | -0.669 | 38.38 | 2.09 |
| Te5 | 1 | 0.909 0.980 0.331 | 6 | 6.291 | -0.291 | 34.93 | 2.03 |
| Te6 | 1 | 0.355 0.882 0.621 | 6 | 5.853 | +0.147 | 30.53 | 1.94 |
| Te7 | 1 | 0.300 0.409 0.046 | 6 | 6.657 | -0.657 | 39.01 | 2.10 |
| Te8 | 1 | 0.791 0.717 0.621 | 6 | 6.224 | -0.224 | 35.89 | 2.05 |
| Te9 | 1 | 0.335 0.813 0.336 | 6 | 6.378 | -0.378 | 35.55 | 2.04 |
| Te10 | 1 | 0.323 0.510 0.764 | 6 | 6.624 | -0.624 | 38.39 | 2.09 |
| Te11 | 1 | 0.758 0.530 0.178 | 6 | 6.678 | -0.678 | 39.41 | 2.11 |
| Te12 | 1 | 0.346 0.926 0.494 | 6 | 6.901 | -0.901 | 42.08 | 2.16 |
| Te13 | 1 | 0.810 0.624 0.903 | 6 | 6.657 | -0.657 | 37.97 | 2.09 |
| Te14 | 1 | 0.828 0.313 0.339 | 6 | 6.370 | -0.370 | 34.47 | 2.02 |
| Te15 | 1 | 0.290 0.217 0.619 | 6 | 5.820 | +0.180 | 29.97 | 1.93 |
| Te16 | 1 | 0.300 0.741 0.045 | 6 | 6.657 | -0.657 | 39.02 | 2.10 |
| Te17 | 1 | 0.860 0.052 0.621 | 6 | 6.272 | -0.272 | 36.58 | 2.06 |
| Te18 | 1 | 0.337 0.143 0.337 | 6 | 6.378 | -0.378 | 35.40 | 2.04 |
| Te19 | 1 | 0.324 0.837 0.764 | 6 | 6.601 | -0.601 | 37.57 | 2.08 |
| Te20 | 1 | 0.757 0.864 0.177 | 6 | 6.658 | -0.658 | 38.58 | 2.10 |
| Te21 | 1 | 0.350 0.258 0.494 | 6 | 6.857 | -0.857 | 41.36 | 2.15 |
| Te22 | 1 | 0.810 0.957 0.903 | 6 | 6.659 | -0.659 | 38.07 | 2.09 |
| Te23 | 1 | 0.831 0.642 0.338 | 6 | 6.368 | -0.368 | 34.54 | 2.02 |
| Te24 | 1 | 0.361 0.554 0.621 | 6 | 5.849 | +0.151 | 30.53 | 1.94 |
| Te25 | 1 | 0.296 0.074 0.048 | 6 | 6.660 | -0.660 | 38.30 | 2.09 |
| Te26 | 1 | 0.857 0.383 0.619 | 6 | 6.308 | -0.308 | 36.86 | 2.06 |
| Te27 | 1 | 0.395 0.477 0.339 | 6 | 6.325 | -0.325 | 34.38 | 2.02 |
| Pb1 | 1 | 0.199 0.351 0.212 | 16 | 15.218 | +0.782 | 27.68 | 1.88 |
| Pb2 | 1 | 0.820 0.336 0.764 | 16 | 15.297 | +0.703 | 27.99 | 1.88 |
| Pb3 | 1 | 0.200 0.686 0.211 | 16 | 15.219 | +0.781 | 27.71 | 1.88 |

For an error bar the charges were found again in r²SCAN with lighter settings: 500 eV, a 5×2×1 mesh, a grid of 54×160×288 points and no rVV10.

```
* Integrated atomic properties
# Integrable properties 1 to 4
# Id   cp   ncp   Name  Z   mult     Volume            Pop             Lap          electrons
  1    1    1      Sr   38  --   1.32986319E+02  3.54975325E+01  3.43954663E-01  8.55424903E+00
  2    2    2      Sr   38  --   1.32821963E+02  3.53552646E+01 -4.79607650E-01  8.55447420E+00
  3    3    3      Sr   38  --   1.31997752E+02  3.52824162E+01  5.45759251E-03  8.55597923E+00
  4    4    4      Sn   50  --   1.73221961E+02  4.77970686E+01  1.13620692E+00  1.32953197E+01
  5    5    5      Sn   50  --   1.75021712E+02  4.68224838E+01  1.25560682E-01  1.32852103E+01
  6    6    6      Sn   50  --   1.78484712E+02  4.91964230E+01 -2.94120869E-01  1.32992561E+01
  7    7    7      Sn   50  --   1.73663161E+02  4.74696669E+01  1.78499114E-01  1.32996661E+01
  8    8    8      Sn   50  --   1.77881577E+02  4.76698685E+01  6.00832084E-01  1.32997892E+01
  9    9    9      Sn   50  --   1.73972120E+02  4.75729352E+01  8.39636986E-02  1.33013181E+01
  10   10   10     Sn   50  --   1.75193494E+02  4.83189766E+01  6.51901472E-01  1.32858833E+01
  11   11   11     Sn   50  --   1.77813737E+02  4.71436394E+01  1.05620744E+00  1.33005497E+01
  12   12   12     Sn   50  --   1.78782566E+02  4.73477635E+01 -3.58332378E-01  1.32433937E+01
  13   13   13     Te   52  --   2.58744258E+02  4.94596784E+01  1.05755883E+00  6.62765211E+00
  14   14   14     Te   52  --   2.60008414E+02  5.02962740E+01 -6.37852630E-01  6.65923327E+00
  15   15   15     Te   52  --   2.80512442E+02  5.37744916E+01  9.41712759E-01  6.87380977E+00
  16   16   16     Te   52  --   2.58791053E+02  4.95592417E+01 -2.38179109E+00  6.66688867E+00
  17   17   17     Te   52  --   2.35978892E+02  5.10316112E+01  1.58350928E+00  6.30506134E+00
  18   18   18     Te   52  --   2.06204245E+02  5.60388032E+01 -3.84257548E-01  5.86368592E+00
  19   19   19     Te   52  --   2.63077799E+02  5.04367724E+01  6.20967221E-01  6.65535857E+00
  20   20   20     Te   52  --   2.42518461E+02  5.02115479E+01 -9.96134937E-02  6.23646337E+00
  21   21   21     Te   52  --   2.40519859E+02  7.18896892E+01 -1.87178396E+00  6.39654585E+00
  22   22   22     Te   52  --   2.59139405E+02  4.95216718E+01  3.72451936E-01  6.62389868E+00
  23   23   23     Te   52  --   2.65911247E+02  5.58953144E+01  5.88179627E-01  6.67954792E+00
  24   24   24     Te   52  --   2.83438515E+02  5.12639506E+01  5.56211065E-01  6.88562664E+00
  25   25   25     Te   52  --   2.56121297E+02  5.20299554E+01 -4.40623099E-01  6.65658408E+00
  26   26   26     Te   52  --   2.33150986E+02  5.05758337E+01 -3.08793709E-01  6.38857695E+00
  27   27   27     Te   52  --   2.02366183E+02  4.84000915E+01  3.77960360E-01  5.82942147E+00
  28   28   28     Te   52  --   2.63202039E+02  5.11110710E+01 -9.79882218E-01  6.65522324E+00
  29   29   29     Te   52  --   2.47295080E+02  4.96260686E+01 -1.27751415E-01  6.28826319E+00
  30   30   30     Te   52  --   2.39538705E+02  5.59243080E+01  1.42049169E+00  6.39662497E+00
  31   31   31     Te   52  --   2.53653702E+02  5.17047245E+01 -1.86636754E+00  6.60233489E+00
  32   32   32     Te   52  --   2.60269948E+02  5.37371181E+01 -1.72262326E+00  6.65695609E+00
  33   33   33     Te   52  --   2.78661128E+02  5.16969700E+01 -1.47522855E+00  6.84265041E+00
  34   34   34     Te   52  --   2.56751199E+02  5.23854888E+01  4.48862882E-02  6.65819414E+00
  35   35   35     Te   52  --   2.33603075E+02  5.12426273E+01  8.92265705E-01  6.38679269E+00
  36   36   36     Te   52  --   2.06233051E+02  4.80229743E+01  2.73186134E-01  5.86098548E+00
  37   37   37     Te   52  --   2.58430361E+02  5.60494706E+01  9.08367596E-01  6.66324622E+00
  38   38   38     Te   52  --   2.49140111E+02  5.02237338E+01 -6.63176587E-01  6.32237170E+00
  39   39   39     Te   52  --   2.32451568E+02  4.91042309E+01 -2.20751049E+00  6.33853187E+00
  40   40   40     Pb   82  --   1.86580122E+02  9.17974741E+01 -2.13747106E+00  1.52070394E+01
  41   41   41     Pb   82  --   1.88865790E+02  7.99390076E+01  2.09718706E+00  1.52908390E+01
  42   42   42     Pb   82  --   1.86763759E+02  7.71950512E+01  2.51926834E+00  1.52064971E+01
------------------------------------------------------------------------------------------------
  Sum                            9.26976377E+03  2.19561928E+03 -7.60680408E-12  3.65999994E+02
```

critic2 took 5.9 s, reading the grids included, with 16 threads (Intel(R) Xeon(R) Processor).

The error bar is the size of the change in each element's mean. It covers the settings, but neither the functional nor the choice of how to divide space.

| Element | First run (e) | Lighter settings (e) | ± |
| --- | --- | --- | --- |
| Sr | +1.441 | +1.445 | 0.004 |
| Sn | +0.700 | +0.710 | 0.010 |
| Te | -0.477 | -0.482 | 0.005 |
| Pb | +0.755 | +0.765 | 0.010 |

Hirshfeld's rule divides space otherwise. It shares the density at each point among the atoms in proportion to their free, neutral densities, and usually gives smaller charges. Here it was applied to the smooth valence density of the first run.

```
* Integrated atomic properties
# Integrable properties 1 to 4
# Id   cp   ncp   Name  Z   mult     Volume            Pop             Lap          electrons
  1    1    1      Sr   38  --   2.37706606E+02  3.63751703E+01  1.91188993E+00  9.82749971E+00
  2    2    2      Sr   38  --   2.37377973E+02  3.74155635E+01  1.91315599E+00  9.82839822E+00
  3    3    3      Sr   38  --   2.35094180E+02  3.90824489E+01  1.91947267E+00  9.83135417E+00
  4    4    4      Sn   50  --   2.13970084E+02  6.18695535E+01  5.92977314E-01  1.38305217E+01
  5    5    5      Sn   50  --   2.16875687E+02  4.81061197E+01  6.44969826E-01  1.38276076E+01
  6    6    6      Sn   50  --   2.18103766E+02  4.87796846E+01  6.01676862E-01  1.38116348E+01
  7    7    7      Sn   50  --   2.14749360E+02  4.87003756E+01  5.96211898E-01  1.38295297E+01
  8    8    8      Sn   50  --   2.17555999E+02  4.78344855E+01  5.97295748E-01  1.38163438E+01
  9    9    9      Sn   50  --   2.14166190E+02  4.84611397E+01  5.95405860E-01  1.38315081E+01
  10   10   10     Sn   50  --   2.16920513E+02  4.83189669E+01  6.42227572E-01  1.38279771E+01
  11   11   11     Sn   50  --   2.17101548E+02  4.81532308E+01  5.96040939E-01  1.38169413E+01
  12   12   12     Sn   50  --   2.20677519E+02  4.82481491E+01  6.62831840E-01  1.37967201E+01
  13   13   13     Te   52  --   2.22560802E+02  5.02179912E+01 -4.80475199E-01  6.18440868E+00
  14   14   14     Te   52  --   2.24600927E+02  5.02132873E+01 -4.62615919E-01  6.19583082E+00
  15   15   15     Te   52  --   2.22669450E+02  5.04044144E+01 -9.62765632E-01  6.18931247E+00
  16   16   16     Te   52  --   2.20091611E+02  5.21584628E+01 -5.61988722E-01  6.18258297E+00
  17   17   17     Te   52  --   2.14580576E+02  5.22304435E+01 -4.24035201E-01  6.00901245E+00
  18   18   18     Te   52  --   2.10381655E+02  4.98294398E+01 -2.86774938E-02  5.89991209E+00
  19   19   19     Te   52  --   2.24218651E+02  5.05605555E+01 -5.70374314E-01  6.16962985E+00
  20   20   20     Te   52  --   2.22901670E+02  4.96755466E+01 -2.82605808E-01  6.03134348E+00
  21   21   21     Te   52  --   2.15204235E+02  4.99836118E+01 -4.74810722E-01  6.06584089E+00
  22   22   22     Te   52  --   2.22968582E+02  5.25740909E+01 -4.79533547E-01  6.18260272E+00
  23   23   23     Te   52  --   2.28483914E+02  5.06527950E+01 -4.32510702E-01  6.21728241E+00
  24   24   24     Te   52  --   2.24133688E+02  5.83898831E+01 -9.78006240E-01  6.19239799E+00
  25   25   25     Te   52  --   2.18543408E+02  5.17515471E+01 -5.81226533E-01  6.16959996E+00
  26   26   26     Te   52  --   2.08854367E+02  5.07944848E+01 -4.67144575E-01  6.04929947E+00
  27   27   27     Te   52  --   2.08834415E+02  4.99053072E+01 -9.46940624E-03  5.86558953E+00
  28   28   28     Te   52  --   2.24299275E+02  5.04078767E+01 -5.72240990E-01  6.16972643E+00
  29   29   29     Te   52  --   2.24800387E+02  5.04325838E+01 -3.12649604E-01  6.06188012E+00
  30   30   30     Te   52  --   2.14515299E+02  4.96358258E+01 -4.74737164E-01  6.06650585E+00
  31   31   31     Te   52  --   2.19683765E+02  5.04357928E+01 -5.14170142E-01  6.16538459E+00
  32   32   32     Te   52  --   2.25104299E+02  5.02830339E+01 -4.64660929E-01  6.19380188E+00
  33   33   33     Te   52  --   2.22259438E+02  5.00237811E+01 -9.49332631E-01  6.17620083E+00
  34   34   34     Te   52  --   2.19032903E+02  5.05679521E+01 -5.83383780E-01  6.17213018E+00
  35   35   35     Te   52  --   2.09326078E+02  5.02616960E+01 -4.67537104E-01  6.04883862E+00
  36   36   36     Te   52  --   2.10624800E+02  5.04531482E+01 -2.93523704E-02  5.89529314E+00
  37   37   37     Te   52  --   2.20132327E+02  5.88335047E+01 -5.94869091E-01  6.16680734E+00
  38   38   38     Te   52  --   2.25122860E+02  5.05459977E+01 -3.19218394E-01  6.07943429E+00
  39   39   39     Te   52  --   2.10199158E+02  5.03117220E+01 -4.44408260E-01  6.03314286E+00
  40   40   40     Pb   82  --   2.31441537E+02  8.08716752E+01  5.73017678E-01  1.57467094E+01
  41   41   41     Pb   82  --   2.32200324E+02  7.80548649E+01  5.02472513E-01  1.57962452E+01
  42   42   42     Pb   82  --   2.31693941E+02  8.45229657E+01  5.73153842E-01  1.57472197E+01
------------------------------------------------------------------------------------------------
  Sum                            9.26976377E+03  2.18632917E+03 -1.27131528E-10  3.66000002E+02
```

critic2 took 16.3 s, reading the grids included, with 16 threads (AMD EPYC).

| Element | Valence | Mean N | Hirshfeld charge (e) | Bader charge (e) |
| --- | --- | --- | --- | --- |
| Sr | 10 | 9.829 | +0.171 | +1.441 |
| Sn | 14 | 13.821 | +0.179 | +0.700 |
| Te | 6 | 6.105 | -0.105 | -0.477 |
| Pb | 16 | 15.763 | +0.237 | +0.755 |

The nominal charges are oxidation states that were assumed with the composition, and not calculated, so they need not be this structure's. Against them the mean Bader charges are Sr +1.44 for +2 (72%), Sn +0.70 for +4 (17%), Te -0.48 for -2 (24%) and Pb +0.76 for +4 (19%).

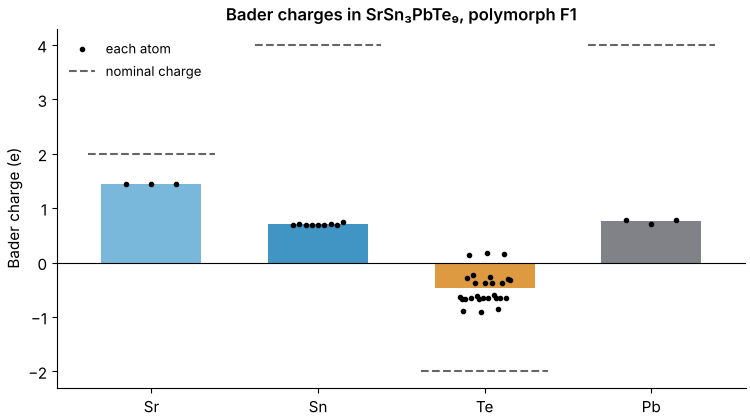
The Bader charge of each atom (dots) and each element's mean (bars), with the assumed nominal charges (dashed).

Neighbours are pairs with no third atom in the sphere that they span, and within 1.2 times either atom's nearest distance, with each distance scaled by the two covalent radii. A contact with under a fifth of the density of the densest one between the same elements is left out, as is one whose line dips twice. Along each pair's straight line the density of all electrons was interpolated, and its least value found. That lies close to the bond critical point of an unbent bond. It is low where closed shells touch, and higher where electrons are shared. Its place divides the distance into two radii.

| Pair | Distance (Å) | In the cell | Least density (e/Å³) | First radius (Å) | Second radius (Å) |
| --- | --- | --- | --- | --- | --- |
| Te15–Te21 | 2.850 | 1 | 0.403 | 1.43 | 1.43 |
| Te24–Te3 | 2.864 | 1 | 0.393 | 1.43 | 1.43 |
| Te12–Te6 | 2.871 | 1 | 0.388 | 1.44 | 1.44 |
| Te24–Te8 | 2.939 | 1 | 0.355 | 1.47 | 1.47 |
| Te15–Te17 | 2.942 | 1 | 0.351 | 1.50 | 1.44 |
| Te5–Te9 | 2.943 | 1 | 0.339 | 1.50 | 1.44 |
| Te18–Te5 | 2.949 | 1 | 0.336 | 1.45 | 1.50 |
| Te14–Te27 | 2.953 | 1 | 0.335 | 1.48 | 1.48 |
| Te6–Te8 | 2.965 | 1 | 0.340 | 1.48 | 1.48 |
| Te23–Te27 | 2.965 | 1 | 0.329 | 1.45 | 1.51 |
| Te15–Te26 | 2.968 | 1 | 0.336 | 1.51 | 1.45 |
| Te14–Te18 | 3.193 | 1 | 0.223 | 1.63 | 1.56 |
| Te17–Te6 | 3.199 | 1 | 0.231 | 1.63 | 1.57 |
| Te23–Te9 | 3.207 | 1 | 0.218 | 1.64 | 1.57 |
| Te24–Te26 | 3.212 | 1 | 0.223 | 1.67 | 1.54 |
| Te17–Te6 | 3.230 | 1 | 0.217 | 1.55 | 1.68 |
| Te19–Te6 | 3.233 | 1 | 0.213 | 1.65 | 1.58 |
| Te23–Te9 | 3.234 | 1 | 0.211 | 1.58 | 1.65 |
| Te24–Te26 | 3.240 | 1 | 0.215 | 1.59 | 1.65 |
| Te14–Te18 | 3.244 | 1 | 0.208 | 1.59 | 1.65 |
| Te10–Te24 | 3.249 | 1 | 0.208 | 1.66 | 1.59 |
| Te1–Te15 | 3.304 | 1 | 0.189 | 1.69 | 1.62 |
| Te23–Te27 | 3.365 | 1 | 0.170 | 1.72 | 1.65 |
| Te6–Te8 | 3.372 | 1 | 0.171 | 1.72 | 1.65 |
| Te14–Te27 | 3.377 | 1 | 0.167 | 1.72 | 1.65 |
| Te24–Te8 | 3.380 | 1 | 0.169 | 1.72 | 1.66 |
| Te15–Te17 | 3.382 | 1 | 0.169 | 1.69 | 1.69 |
| Te15–Te26 | 3.393 | 1 | 0.167 | 1.66 | 1.73 |
| Te18–Te5 | 3.397 | 1 | 0.161 | 1.73 | 1.66 |
| Te5–Te9 | 3.407 | 1 | 0.159 | 1.67 | 1.74 |
| Sn4–Te11 | 2.913 | 1 | 0.329 | 1.34 | 1.57 |
| Sn6–Te20 | 2.924 | 1 | 0.324 | 1.35 | 1.58 |
| Sn1–Te2 | 2.926 | 1 | 0.322 | 1.35 | 1.58 |
| Sn9–Te20 | 3.004 | 1 | 0.283 | 1.38 | 1.62 |
| Sn9–Te2 | 3.006 | 1 | 0.281 | 1.38 | 1.62 |
| Sn5–Te7 | 3.079 | 1 | 0.256 | 1.42 | 1.66 |
| Sn8–Te16 | 3.080 | 1 | 0.255 | 1.45 | 1.63 |
| Sn7–Te13 | 3.087 | 1 | 0.251 | 1.45 | 1.64 |
| Sn2–Te22 | 3.117 | 1 | 0.238 | 1.46 | 1.65 |
| Sn3–Te22 | 3.120 | 1 | 0.235 | 1.47 | 1.65 |
| Sn7–Te10 | 3.120 | 1 | 0.235 | 1.47 | 1.65 |
| Sn5–Te4 | 3.134 | 1 | 0.230 | 1.47 | 1.66 |
| Sn2–Te19 | 3.135 | 1 | 0.230 | 1.47 | 1.66 |
| Sn7–Te10 | 3.135 | 1 | 0.229 | 1.47 | 1.66 |
| Sn8–Te13 | 3.136 | 1 | 0.230 | 1.47 | 1.66 |
| Sn2–Te19 | 3.140 | 1 | 0.228 | 1.48 | 1.66 |
| Sn6–Te16 | 3.143 | 1 | 0.226 | 1.48 | 1.67 |
| Sn4–Te7 | 3.147 | 1 | 0.224 | 1.48 | 1.67 |
| Sn6–Te16 | 3.147 | 1 | 0.225 | 1.48 | 1.67 |
| Sn4–Te7 | 3.153 | 1 | 0.222 | 1.48 | 1.67 |
| Sn2–Te1 | 3.162 | 1 | 0.219 | 1.49 | 1.68 |
| Sn7–Te19 | 3.166 | 1 | 0.218 | 1.49 | 1.68 |
| Sn1–Te25 | 3.168 | 1 | 0.218 | 1.49 | 1.68 |
| Sn3–Te4 | 3.168 | 1 | 0.217 | 1.49 | 1.68 |
| Sn5–Te4 | 3.172 | 1 | 0.216 | 1.49 | 1.68 |
| Sn8–Te13 | 3.175 | 1 | 0.215 | 1.49 | 1.68 |
| Sn1–Te25 | 3.177 | 1 | 0.215 | 1.49 | 1.68 |
| Sn2–Te1 | 3.183 | 1 | 0.212 | 1.50 | 1.69 |
| Sn1–Te7 | 3.186 | 1 | 0.210 | 1.50 | 1.69 |
| Sn3–Te25 | 3.186 | 1 | 0.212 | 1.50 | 1.69 |
| Sn3–Te22 | 3.189 | 1 | 0.210 | 1.50 | 1.69 |
| Sn7–Te19 | 3.191 | 1 | 0.209 | 1.50 | 1.69 |
| Sn5–Te13 | 3.193 | 1 | 0.209 | 1.50 | 1.69 |
| Sn8–Te22 | 3.193 | 1 | 0.209 | 1.50 | 1.69 |
| Sn4–Te16 | 3.201 | 1 | 0.205 | 1.50 | 1.70 |
| Sn1–Te7 | 3.203 | 1 | 0.205 | 1.51 | 1.70 |
| Sn4–Te16 | 3.205 | 1 | 0.203 | 1.51 | 1.70 |
| Sn3–Te1 | 3.212 | 1 | 0.203 | 1.51 | 1.70 |
| Sn6–Te25 | 3.212 | 1 | 0.202 | 1.51 | 1.70 |
| Sn6–Te25 | 3.229 | 1 | 0.197 | 1.52 | 1.71 |
| Sn5–Te13 | 3.235 | 1 | 0.195 | 1.52 | 1.71 |
| Sn8–Te22 | 3.237 | 1 | 0.194 | 1.52 | 1.72 |
| Sn3–Te4 | 3.240 | 1 | 0.193 | 1.52 | 1.72 |
| Sn2–Te17 | 3.268 | 1 | 0.190 | 1.54 | 1.73 |
| Sn1–Te4 | 3.275 | 1 | 0.182 | 1.57 | 1.70 |
| Sn6–Te22 | 3.289 | 1 | 0.178 | 1.58 | 1.71 |
| Sn9–Te25 | 3.289 | 1 | 0.178 | 1.55 | 1.74 |
| Sn8–Te19 | 3.297 | 1 | 0.176 | 1.55 | 1.75 |
| Sn4–Te13 | 3.305 | 1 | 0.173 | 1.59 | 1.72 |
| Sn5–Te10 | 3.307 | 1 | 0.174 | 1.55 | 1.75 |
| Sn7–Te8 | 3.314 | 1 | 0.176 | 1.56 | 1.76 |
| Sn9–Te20 | 3.386 | 1 | 0.149 | 1.63 | 1.76 |
| Sn9–Te5 | 3.389 | 1 | 0.148 | 1.59 | 1.80 |
| Sn9–Te2 | 3.389 | 1 | 0.148 | 1.63 | 1.76 |
| Te2–Pb1 | 3.097 | 1 | 0.253 | 1.61 | 1.49 |
| Te20–Pb3 | 3.107 | 1 | 0.249 | 1.62 | 1.49 |
| Te11–Pb3 | 3.110 | 1 | 0.247 | 1.62 | 1.49 |
| Te11–Pb1 | 3.119 | 1 | 0.244 | 1.62 | 1.50 |
| Te4–Pb2 | 3.189 | 1 | 0.216 | 1.66 | 1.53 |
| Te1–Pb2 | 3.215 | 1 | 0.205 | 1.67 | 1.54 |
| Te1–Pb2 | 3.221 | 1 | 0.203 | 1.67 | 1.55 |
| Te10–Pb2 | 3.240 | 1 | 0.196 | 1.68 | 1.56 |
| Te10–Pb2 | 3.262 | 1 | 0.189 | 1.70 | 1.57 |
| Te26–Pb2 | 3.282 | 1 | 0.188 | 1.74 | 1.54 |
| Te23–Pb3 | 3.292 | 1 | 0.179 | 1.74 | 1.55 |
| Te14–Pb1 | 3.296 | 1 | 0.177 | 1.75 | 1.55 |
| Te2–Pb1 | 3.433 | 1 | 0.136 | 1.79 | 1.65 |
| Te11–Pb3 | 3.446 | 1 | 0.136 | 1.79 | 1.65 |
| Te20–Pb3 | 3.448 | 1 | 0.133 | 1.79 | 1.66 |
| Te11–Pb1 | 3.461 | 1 | 0.132 | 1.80 | 1.66 |
| Te18–Pb1 | 3.683 | 1 | 0.091 | 1.95 | 1.73 |
| Te9–Pb3 | 3.706 | 1 | 0.087 | 1.96 | 1.74 |
| Te16–Pb3 | 3.766 | 1 | 0.076 | 2.00 | 1.77 |
| Te7–Pb1 | 3.777 | 1 | 0.074 | 2.00 | 1.78 |
| Sr3–Te3 | 3.272 | 1 | 0.144 | 1.47 | 1.80 |
| Sr3–Te21 | 3.278 | 1 | 0.143 | 1.48 | 1.80 |
| Sr1–Te3 | 3.280 | 1 | 0.142 | 1.48 | 1.80 |
| Sr2–Te21 | 3.285 | 1 | 0.139 | 1.48 | 1.81 |
| Sr2–Te12 | 3.286 | 1 | 0.141 | 1.48 | 1.81 |
| Sr1–Te12 | 3.287 | 1 | 0.140 | 1.48 | 1.81 |
| Sr2–Te12 | 3.290 | 1 | 0.139 | 1.48 | 1.81 |
| Sr1–Te12 | 3.301 | 1 | 0.137 | 1.49 | 1.82 |
| Sr3–Te3 | 3.306 | 1 | 0.136 | 1.49 | 1.82 |
| Sr1–Te3 | 3.315 | 1 | 0.133 | 1.49 | 1.82 |
| Sr2–Te21 | 3.316 | 1 | 0.133 | 1.49 | 1.82 |
| Sr3–Te21 | 3.321 | 1 | 0.131 | 1.49 | 1.83 |
| Sr1–Te9 | 3.428 | 1 | 0.107 | 1.54 | 1.89 |
| Sr2–Te18 | 3.428 | 1 | 0.107 | 1.54 | 1.89 |
| Sr3–Te27 | 3.441 | 1 | 0.101 | 1.55 | 1.89 |
| Sr2–Te14 | 3.507 | 1 | 0.087 | 1.58 | 1.93 |
| Sr1–Te23 | 3.511 | 1 | 0.086 | 1.58 | 1.93 |
| Sr3–Te23 | 3.522 | 1 | 0.087 | 1.55 | 1.97 |
| Sr3–Te14 | 3.524 | 1 | 0.087 | 1.55 | 1.97 |
| Sr2–Te18 | 3.545 | 1 | 0.085 | 1.56 | 1.99 |
| Sr1–Te9 | 3.550 | 1 | 0.085 | 1.56 | 1.99 |
| Sr1–Te5 | 3.590 | 1 | 0.077 | 1.58 | 2.01 |
| Sr3–Te27 | 3.591 | 1 | 0.077 | 1.58 | 2.01 |
| Sr2–Te5 | 3.596 | 1 | 0.076 | 1.58 | 2.01 |
| Sr3–Te26 | 3.637 | 1 | 0.073 | 1.60 | 2.04 |
| Sr2–Te17 | 3.755 | 1 | 0.058 | 1.65 | 2.10 |
| Sr1–Te8 | 3.764 | 1 | 0.058 | 1.66 | 2.11 |
| Sr1–Sr1 | 4.474 | 1 | 0.039 | 2.24 | 2.24 |
| Sr2–Sr2 | 4.474 | 1 | 0.040 | 2.24 | 2.24 |
| Sr3–Sr3 | 4.474 | 1 | 0.040 | 2.24 | 2.24 |
| Sr1–Sr2 | 4.489 | 1 | 0.039 | 2.11 | 2.38 |
| Sr1–Sr3 | 4.524 | 1 | 0.040 | 2.04 | 2.49 |
| Sr2–Sr3 | 4.551 | 1 | 0.040 | 2.05 | 2.50 |

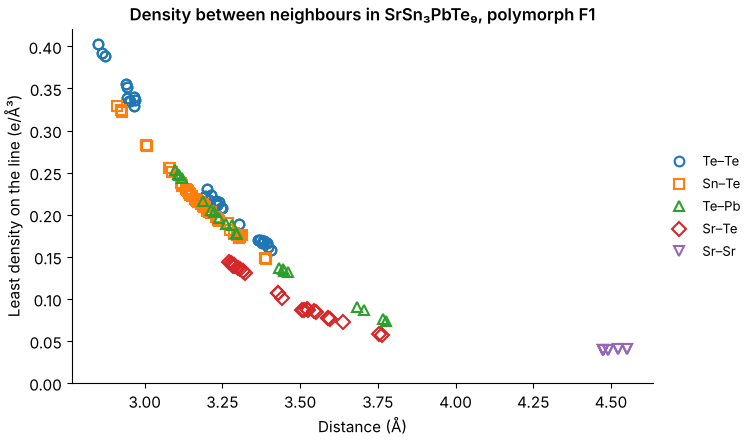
The least electron density on the straight line between each pair of neighbours, against their distance.

This is the density in e/Å³ along the densest contact of each pair of elements, against the share of the way from the first atom to the second.

| Share | Te–Te, 2.85 Å | Sn–Te, 2.91 Å | Te–Pb, 3.10 Å | Sr–Te, 3.27 Å | Sr–Sr, 4.52 Å |
| --- | --- | --- | --- | --- | --- |
| 0.15 | 21.1 | 18.5 | 16.2 | 5.3 | 2.39 |
| 0.20 | 6.99 | 6.93 | 4.66 | 2.62 | 0.892 |
| 0.25 | 2.32 | 2.39 | 1.6 | 1.35 | 0.287 |
| 0.30 | 1.05 | 0.971 | 0.819 | 0.631 | 0.101 |
| 0.35 | 0.658 | 0.525 | 0.536 | 0.299 | 0.0524 |
| 0.40 | 0.497 | 0.376 | 0.386 | 0.172 | 0.0418 |
| 0.45 | 0.424 | 0.331 | 0.3 | 0.144 | 0.0403 |
| 0.50 | 0.403 | 0.34 | 0.258 | 0.166 | 0.0405 |
| 0.55 | 0.424 | 0.389 | 0.261 | 0.224 | 0.0404 |
| 0.60 | 0.495 | 0.483 | 0.328 | 0.32 | 0.0419 |
| 0.65 | 0.65 | 0.651 | 0.521 | 0.469 | 0.0525 |
| 0.70 | 1.04 | 1.01 | 1.02 | 0.718 | 0.101 |
| 0.75 | 2.3 | 2.11 | 2.43 | 1.3 | 0.287 |
| 0.80 | 6.97 | 6.29 | 6.54 | 3.56 | 0.892 |
| 0.85 | 21.1 | 19.8 | 17.3 | 13.3 | 2.39 |

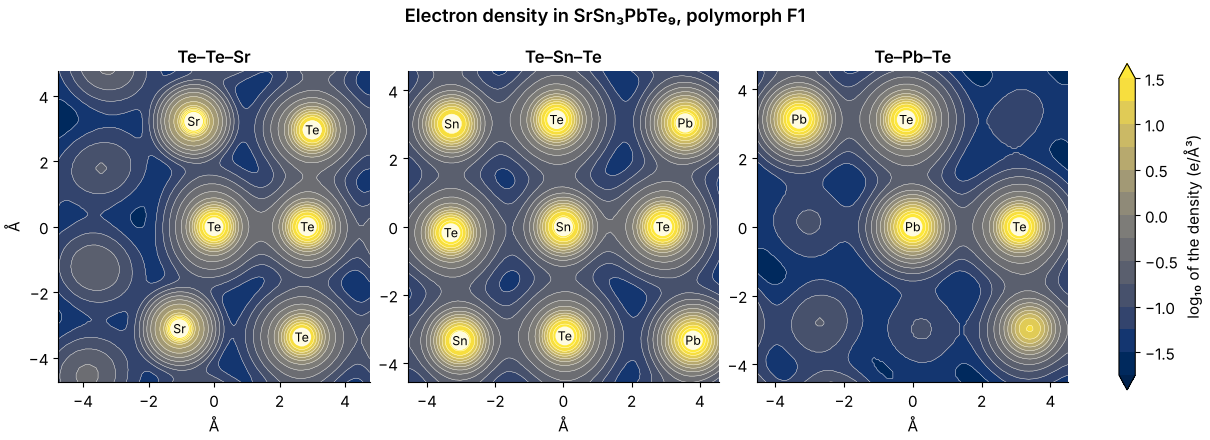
The density of all electrons in planes through Te–Te–Sr, Te–Sn–Te and Te–Pb–Te, with contours a quarter of a decade apart. Atoms within 0.35 Å of a plane are labelled.

The electron localisation function, ELF, is near 1 where electrons pair, 0.5 in a uniform gas, and near 0 between closed shells. It was found from the smooth valence orbitals on a grid of 28×84×140 points, so it is only qualitative near a nucleus, and means nothing inside the cores. These are its values along the same lines.

| Share | Te–Te | Sn–Te | Te–Pb | Sr–Te | Sr–Sr |
| --- | --- | --- | --- | --- | --- |
| 0.25 | 0.78 | 0.23 | 0.84 | 0.86 | 0.47 |
| 0.30 | 0.80 | 0.33 | 0.86 | 0.71 | 0.08 |
| 0.35 | 0.79 | 0.33 | 0.85 | 0.34 | 0.03 |
| 0.40 | 0.77 | 0.35 | 0.81 | 0.11 | 0.04 |
| 0.45 | 0.74 | 0.50 | 0.68 | 0.13 | 0.05 |
| 0.50 | 0.73 | 0.66 | 0.49 | 0.41 | 0.06 |
| 0.55 | 0.74 | 0.77 | 0.34 | 0.76 | 0.05 |
| 0.60 | 0.75 | 0.83 | 0.29 | 0.87 | 0.04 |
| 0.65 | 0.75 | 0.85 | 0.37 | 0.90 | 0.03 |
| 0.70 | 0.73 | 0.84 | 0.40 | 0.90 | 0.08 |
| 0.75 | 0.69 | 0.81 | 0.27 | 0.89 | 0.47 |

| Pair | Mean ELF where the density is least |
| --- | --- |
| Te–Te | 0.49 |
| Sn–Te | 0.45 |
| Te–Pb | 0.28 |
| Sr–Te | 0.09 |
| Sr–Sr | 0.05 |

Its maxima above 0.6 that lie over 0.45 Å from every nucleus mark bonding pairs, lone pairs, or the closed outer shell of an anion or a cation. One this close to a heavy atom can lie inside its core. In a void with almost no density the function is unreliable. Those over 0.5 Å beyond the nearest atom's covalent radius aren't listed. This is the highest beside each site.

| Nearest site | ELF | Fractional position | Distance (Å) | Next nearest | Its distance (Å) |
| --- | --- | --- | --- | --- | --- |
| Te8 | 0.94 | 0.821 0.738 0.571 | 1.12 | Sr1 | 2.65 |
| Te27 | 0.94 | 0.357 0.488 0.293 | 1.06 | Pb1 | 2.98 |
| Te9 | 0.94 | 0.357 0.821 0.293 | 0.99 | Pb3 | 2.97 |
| Te18 | 0.93 | 0.357 0.167 0.293 | 1.01 | Pb1 | 2.91 |
| Te5 | 0.93 | 0.893 0.000 0.286 | 1.04 | Sn9 | 2.50 |
| Te26 | 0.93 | 0.857 0.405 0.571 | 1.08 | Sr3 | 2.56 |
| Te17 | 0.93 | 0.857 0.060 0.571 | 1.13 | Sr2 | 2.63 |
| Te6 | 0.93 | 0.179 0.845 0.629 | 0.93 | Te8 | 2.49 |
| Te24 | 0.92 | 0.214 0.595 0.621 | 0.87 | Te8 | 2.51 |
| Te23 | 0.92 | 0.857 0.655 0.293 | 1.02 | Pb3 | 2.39 |
| Te14 | 0.92 | 0.857 0.321 0.293 | 1.05 | Pb1 | 2.37 |
| Te21 | 0.91 | 0.500 0.202 0.486 | 1.05 | Sr2 | 2.24 |
| Te3 | 0.91 | 0.500 0.655 0.486 | 1.05 | Sr1 | 2.24 |
| Te12 | 0.91 | 0.179 0.869 0.486 | 1.12 | Sr1 | 2.19 |
| Te15 | 0.91 | 0.464 0.202 0.629 | 0.82 | Te17 | 2.73 |
| Sr1 | 0.89 | 0.857 0.762 0.486 | 0.71 | Te8 | 3.06 |
| Sr2 | 0.89 | 0.821 0.095 0.486 | 0.70 | Te17 | 3.07 |
| Te7 | 0.89 | 0.286 0.393 0.093 | 1.06 | Pb1 | 2.72 |
| Te16 | 0.89 | 0.286 0.726 0.086 | 0.91 | Pb3 | 2.85 |
| Sr3 | 0.89 | 0.929 0.429 0.486 | 0.69 | Te21 | 2.96 |
| Te11 | 0.89 | 0.536 0.524 0.186 | 1.01 | Pb1 | 2.75 |
| Te20 | 0.89 | 0.571 0.857 0.200 | 0.97 | Sn9 | 2.81 |
| Te2 | 0.89 | 0.571 0.179 0.200 | 0.96 | Sn9 | 2.72 |
| Te4 | 0.88 | 0.821 0.298 0.864 | 0.92 | Pb2 | 2.27 |
| Te25 | 0.87 | 0.286 0.060 0.093 | 1.02 | Sn9 | 2.27 |
| Te22 | 0.86 | 0.786 0.940 0.943 | 0.91 | Sn6 | 2.39 |
| Te13 | 0.86 | 0.786 0.607 0.943 | 0.90 | Sn4 | 2.41 |
| Te19 | 0.86 | 0.321 0.821 0.807 | 0.98 | Sn8 | 2.31 |
| Te1 | 0.86 | 0.464 0.214 0.764 | 0.93 | Pb2 | 2.29 |
| Te10 | 0.86 | 0.179 0.464 0.757 | 0.93 | Pb2 | 2.35 |

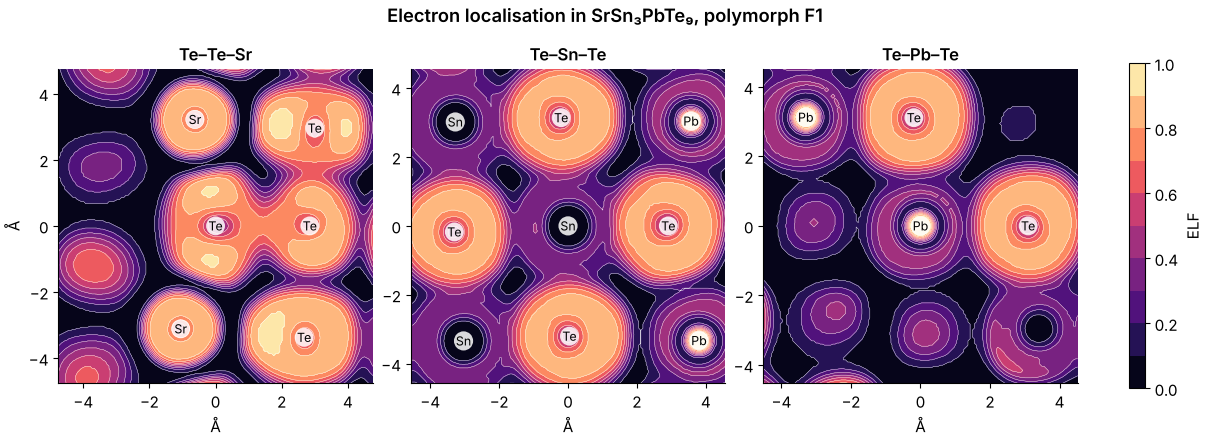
The electron localisation function of the valence electrons in planes through Te–Te–Sr, Te–Sn–Te and Te–Pb–Te. Atoms within 0.35 Å of a plane are labelled, and values inside their cores mean nothing. Any specks or ragged edges where the density is low are numerical noise.

VASP averages an electron's electrostatic energy in the smooth density over a small sphere round each nucleus. Between atoms of one element, a lower energy tends to bind the core electrons more tightly. It isn't a core level, which also feels exchange and correlation, and the true shape of the atom's own shells inside its sphere. So calculated core levels can split by more or less. These are VASP's values in eV, with the atoms in order of atomic number.

```
 average (electrostatic) potential at core
       1 -60.8151       2 -60.8304       3 -60.8346       4 -81.0942       5 -81.1824
       6 -81.2696       7 -81.1097       8 -81.2292       9 -81.1058      10 -81.1803
      11 -81.2316      12 -81.2092      13 -93.8929      14 -93.6712      15 -93.5121
      16 -93.8891      17 -94.3993      18 -95.0043      19 -93.8972      20 -94.3871
      21 -94.1178      22 -93.8752      23 -93.6009      24 -93.4954      25 -93.9498
      26 -94.3148      27 -95.2149      28 -93.9004      29 -94.2416      30 -94.1209
      31 -93.9450      32 -93.6809      33 -93.6156      34 -93.9381      35 -94.3069
      36 -95.0252      37 -93.9331      38 -94.1719      39 -94.3670      40 -56.5366
      41 -56.3636      42 -56.5328
```

| Site | Energy at the core (eV) | Below the element's mean (eV) | Madelung potential of the Bader charges (V) | Of the nominal charges (V) |
| --- | --- | --- | --- | --- |
| Sr1 | -60.815 | -0.01 | -8.35 | -92.51 |
| Sr2 | -60.830 | 0.00 | -8.32 | -92.63 |
| Sr3 | -60.835 | +0.01 | -8.28 | -92.83 |
| Sn1 | -81.094 | -0.08 | -6.05 | +47.03 |
| Sn2 | -81.182 | 0.00 | -4.84 | -12.25 |
| Sn3 | -81.270 | +0.09 | -4.93 | +45.64 |
| Sn4 | -81.110 | -0.07 | -6.15 | +46.28 |
| Sn5 | -81.229 | +0.05 | -4.94 | +46.10 |
| Sn6 | -81.106 | -0.07 | -5.99 | +47.24 |
| Sn7 | -81.180 | 0.00 | -4.79 | -11.58 |
| Sn8 | -81.232 | +0.05 | -4.83 | +46.08 |
| Sn9 | -81.209 | +0.03 | -7.18 | -2.98 |
| Te1 | -93.893 | -0.20 | +5.41 | +33.69 |
| Te2 | -93.671 | -0.42 | +3.74 | +50.25 |
| Te3 | -93.512 | -0.58 | +8.41 | -67.45 |
| Te4 | -93.889 | -0.20 | +5.80 | +92.54 |
| Te5 | -94.399 | +0.31 | +0.83 | -35.60 |
| Te6 | -95.004 | +0.91 | -1.74 | -54.62 |
| Te7 | -93.897 | -0.19 | +4.60 | +94.36 |
| Te8 | -94.387 | +0.30 | +1.97 | -52.35 |
| Te9 | -94.118 | +0.03 | +1.67 | -36.97 |
| Te10 | -93.875 | -0.22 | +5.37 | +32.59 |
| Te11 | -93.601 | -0.49 | +3.79 | +50.17 |
| Te12 | -93.495 | -0.60 | +8.51 | -67.58 |
| Te13 | -93.950 | -0.14 | +5.78 | +92.04 |
| Te14 | -94.315 | +0.22 | +1.80 | -36.55 |
| Te15 | -95.215 | +1.12 | -2.00 | -54.90 |
| Te16 | -93.900 | -0.19 | +4.62 | +94.44 |
| Te17 | -94.242 | +0.15 | +2.26 | -51.68 |
| Te18 | -94.121 | +0.03 | +1.67 | -37.29 |
| Te19 | -93.945 | -0.15 | +5.36 | +32.59 |
| Te20 | -93.681 | -0.41 | +3.71 | +50.83 |
| Te21 | -93.616 | -0.48 | +8.25 | -67.61 |
| Te22 | -93.938 | -0.15 | +5.79 | +92.10 |
| Te23 | -94.307 | +0.22 | +1.77 | -36.17 |
| Te24 | -95.025 | +0.93 | -1.81 | -54.49 |
| Te25 | -93.933 | -0.16 | +4.75 | +94.97 |
| Te26 | -94.172 | +0.08 | +2.54 | -51.72 |
| Te27 | -94.367 | +0.28 | +1.40 | -37.14 |
| Pb1 | -56.537 | +0.06 | -7.30 | -12.42 |
| Pb2 | -56.364 | -0.11 | -4.73 | -12.04 |
| Pb3 | -56.533 | +0.06 | -7.29 | -11.97 |

The Madelung potentials are Ewald sums over point charges at the other nuclei. A higher one binds electrons more tightly, but it leaves out the atom's own charge and the shapes of its neighbours, so it need not follow small shifts. Their energy, E = ½ Σ qV, is -1.81 eV per atom with the Bader charges and 2.00 with the nominal ones.
